# The statistical mechanics of Ba5MgZnFeAgBr18 (part 1 of 2)

The nominal charges in Ba5MgZnFeAgBr18 are Ba +2, Mg +2, Zn +2, Fe +2, Ag +2 and Br -1. This works out the orderings within each of its polymorphs, which polymorph is lowest at each temperature, and whether it would split into other compounds. These energies come from a learned interatomic potential, not from DFT, and are for static structures at zero pressure. Heights are in meV per atom above the lowest state that the search found. A structure is given by its space group, its conventional cell in Å and degrees, and one atom of each site, with its Wyckoff position and fractional coordinates. Wave vectors and meshes refer to the primitive cell that was calculated, which isn't always the one printed. An atom's neighbours are those within 1.2 times the distance of its nearest, with each distance scaled by the two atoms' covalent radii, and any within the sum of those radii.

## Framework F1

Framework F1 was taken from state S1. In its cell of 54 atoms, Mg, Fe, Zn and Ag share sites, which gives 2520 arrangements. With the shared sites taken as alike it has space group P1, and 2 symmetry operations map the cell on itself. Symmetry leaves 1272 distinct ones, and all were relaxed. In 5 the atoms left the framework as they relaxed.

The lowest ordering of F1:
P1; a 9.133, b 9.607, c 9.726, α 100.4, β 98.6, γ 95.4
Ba 0.821 0.891 0.912
Ba 0.106 0.744 0.415
Ba 0.960 0.266 0.616
Ba 0.468 0.277 0.760
Ba 0.283 0.233 0.235
Mg 0.651 0.925 0.334
Zn 0.832 0.375 0.200
Fe 0.316 0.823 0.921
Ag 0.569 0.623 0.554
Br 0.083 0.743 0.752
Br 0.712 0.553 0.776
Br 0.060 0.479 0.139
Br 0.909 0.148 0.246
Br 0.214 0.078 0.501
Br 0.835 0.921 0.562
Br 0.446 0.732 0.348
Br 0.268 0.457 0.535
Br 0.379 0.603 0.952
Br 0.187 0.172 0.888
Br 0.524 0.995 0.094
Br 0.158 0.889 0.110
Br 0.797 0.756 0.188
Br 0.573 0.379 0.117
Br 0.844 0.508 0.445
Br 0.596 0.181 0.458
Br 0.789 0.205 0.867
Br 0.455 0.888 0.736
Ba has 8 or 9 Br at 3.15–3.69 Å; Mg has 5 Br at 2.55–2.67 Å; Zn has 4 Br at 2.39–2.47 Å; Fe has 5 Br at 2.30–2.57 Å; Ag has 3 Br at 2.58–3.01 Å (uncounted ones from 3.09).
Volume 30.49 Å³/atom. Energy 0.0 meV/atom.

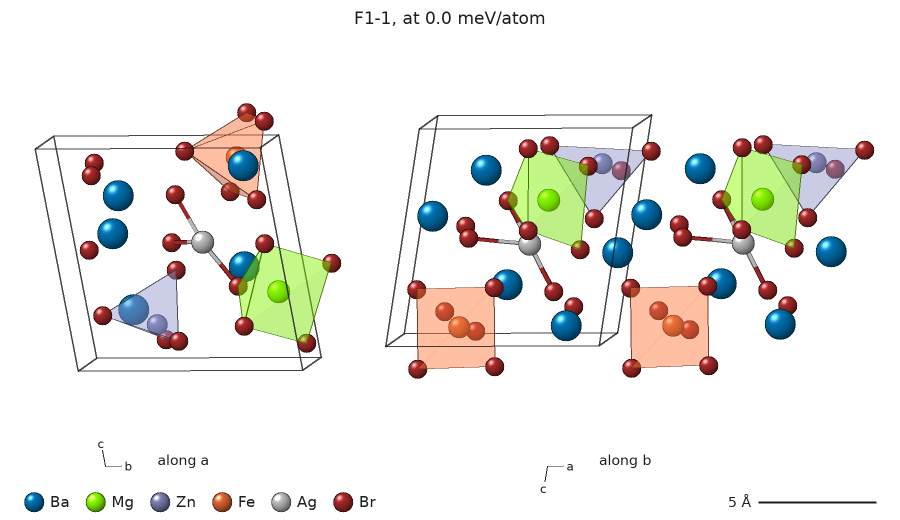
F1-1, at 0.0 meV/atom, seen along a (left) and along b (right), with its conventional cell outlined. Polyhedra are drawn round Mg, Zn and Fe, and the bonds of Ba are left out.

The special quasirandom structure of F1, relaxed:
P1; a 12.227, b 12.354, c 12.571, α 73.1, β 70.5, γ 69.2
Ba 0.493 0.423 0.410
Ba 0.539 0.891 0.218
Ba 0.047 0.686 0.331
Ba 0.292 0.469 0.992
Ba 0.089 0.153 0.143
Ba 0.986 0.930 0.917
Ba 0.023 0.379 0.720
Ba 0.452 0.150 0.812
Ba 0.780 0.988 0.477
Ba 0.587 0.645 0.634
Mg 0.297 0.031 0.615
Mg 0.803 0.538 0.143
Zn 0.863 0.334 0.502
Zn 0.867 0.712 0.796
Fe 0.712 0.207 0.106
Fe 0.355 0.817 0.011
Ag 0.269 0.260 0.342
Ag 0.220 0.707 0.610
Br 0.698 0.060 0.016
Br 0.313 0.465 0.248
Br 0.274 0.862 0.206
Br 0.731 0.500 0.402
Br 0.181 0.321 0.894
Br 0.319 0.237 0.595
Br 0.308 0.033 0.410
Br 0.361 0.177 0.096
Br 0.585 0.369 0.016
Br 0.433 0.451 0.730
Br 0.276 0.819 0.715
Br 0.424 0.700 0.456
Br 0.065 0.114 0.682
Br 0.961 0.161 0.421
Br 0.041 0.409 0.452
Br 0.026 0.437 0.159
Br 0.163 0.726 0.057
Br 0.585 0.138 0.297
Br 0.203 0.543 0.535
Br 0.815 0.921 0.757
Br 0.772 0.363 0.698
Br 0.234 0.007 0.909
Br 0.721 0.796 0.394
Br 0.831 0.744 0.096
Br 0.814 0.541 0.927
Br 0.858 0.658 0.626
Br 0.053 0.853 0.478
Br 0.930 0.969 0.206
Br 0.775 0.312 0.215
Br 0.916 0.204 0.963
Br 0.571 0.617 0.184
Br 0.471 0.653 0.906
Br 0.538 0.891 0.961
Br 0.519 0.940 0.649
Br 0.640 0.217 0.576
Br 0.076 0.654 0.815
Ba has 8 to 10 Br at 3.11–3.83 Å (uncounted ones from 3.87); Mg has 5 or 6 Br at 2.53–3.02 Å; Zn has 4 Br at 2.37–2.49 Å; Fe has 5 Br at 2.31–2.77 Å; Ag has 3 or 5 Br at 2.55–2.89 Å.
Volume 30.39 Å³/atom. Energy +17.5 meV/atom.

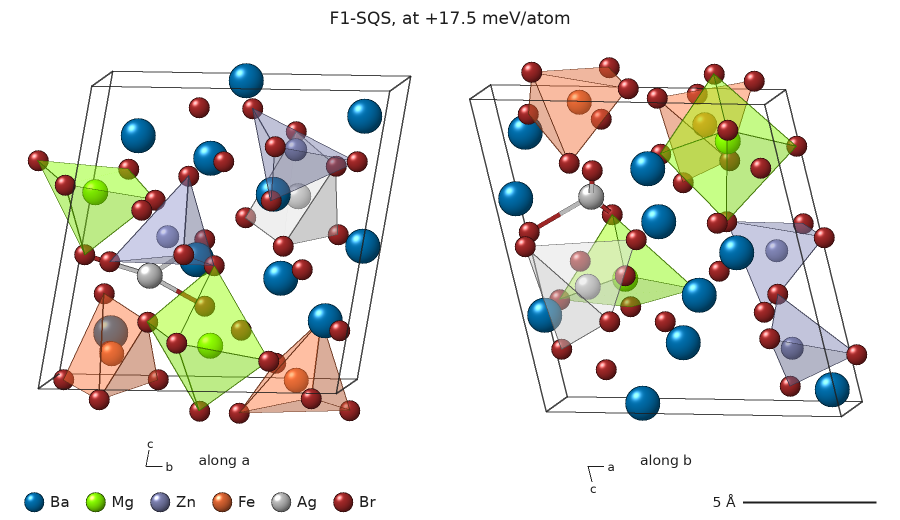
F1-SQS, at +17.5 meV/atom, seen along a (left) and along b (right), with its conventional cell outlined. Polyhedra are drawn round Mg, Zn, Fe and Ag where four to nine neighbours enclose it, and the bonds of Ba are left out.

## Framework F2

Framework F2 was taken from state S11. In its cell of 54 atoms, Mg, Fe, Zn and Ag share sites, which gives 2520 arrangements. With the shared sites taken as alike it has space group P1, and 1 symmetry operations map the cell on itself. 651 distinct ones were relaxed. A lattice cluster expansion proposed most of them, by importance sampling, but every energy is the potential's own. In 252 the atoms left the framework as they relaxed.

At 300 K, kT = 0.02585 eV. For F2, the 10 largest terms g exp(−ΔE/kT), with ΔE in eV for the cell of 54 atoms above its lowest ordering, and g the number of arrangements that an ordering stands for:
1 × exp(−0.0000/0.02585) = 1
1 × exp(−0.0145/0.02585) = 0.5701
1 × exp(−0.0620/0.02585) = 0.0909
1 × exp(−0.0872/0.02585) = 0.03427
1 × exp(−0.1045/0.02585) = 0.01753
1 × exp(−0.1510/0.02585) = 0.002902
1 × exp(−0.1786/0.02585) = 0.001
1 × exp(−0.1873/0.02585) = 0.000713
1 × exp(−0.1880/0.02585) = 0.0006953
1 × exp(−0.1883/0.02585) = 0.0006866
The other 641 orderings add 0.0004474.
Z = 1.719, so F = −kT ln Z = -0.0140 eV for the cell, or -0.26 meV/atom. The mean ΔE is 0.0116 eV, so S = ln Z + ⟨ΔE⟩/kT = 0.542 + 0.447 = 0.989 k for the cell, against ln 2520 = 7.832 k for a random arrangement.

At 900 K, kT = 0.07756 eV. For F2, the 10 largest terms g exp(−ΔE/kT), with ΔE in eV for the cell of 54 atoms above its lowest ordering, and g the number of arrangements that an ordering stands for:
1 × exp(−0.0000/0.07756) = 1
1 × exp(−0.0145/0.07756) = 0.8292
1 × exp(−0.0620/0.07756) = 0.4496
1 × exp(−0.0872/0.07756) = 0.3248
1 × exp(−0.1045/0.07756) = 0.2598
1 × exp(−0.1510/0.07756) = 0.1426
1 × exp(−0.1786/0.07756) = 0.1
1 × exp(−0.1873/0.07756) = 0.08933
1 × exp(−0.1880/0.07756) = 0.08859
1 × exp(−0.1883/0.07756) = 0.08822
The other 641 orderings add 0.8513.
Z = 4.223, so F = −kT ln Z = -0.1117 eV for the cell, or -2.07 meV/atom. The mean ΔE is 0.1136 eV, so S = ln Z + ⟨ΔE⟩/kT = 1.441 + 1.464 = 2.905 k for the cell, against ln 2520 = 7.832 k for a random arrangement.

For F2 against temperature: the mean energy and the free energy of the arrangements (meV/atom above the lowest state, without vibrations), their entropy and heat capacity (k per atom), the lowest ordering's share, and the Warren–Cowley parameters of nearest shared sites (Mg-Fe, Mg-Zn, Mg-Ag, Fe-Zn, Fe-Ag, Zn-Ag), which are negative where unlike neighbours are commoner than by chance. Where the atoms' sizes differ much, that shell can miss the longer bonds, and since the parameters are normalised by the overall composition they can then pass their usual bounds. An ordering's symmetry copies count as arrangements here. A random arrangement's entropy is 0.145 k per atom.
100 K: E +2.7, F +2.6, S 0.008, C 0.008, lowest 84%, α 0.58 1.00 1.00 1.00 -1.25 -2.08
200 K: E +2.8, F +2.5, S 0.014, C 0.010, lowest 68%, α 0.15 1.00 0.94 1.00 -0.82 -2.45
300 K: E +2.9, F +2.4, S 0.018, C 0.014, lowest 58%, α -0.11 0.97 0.80 1.00 -0.55 -2.55; 1.1% has left the framework
450 K: E +3.1, F +2.1, S 0.026, C 0.024, lowest 47%, α -0.40 0.88 0.56 0.99 -0.27 -2.52; 4.1% has left the framework
600 K: E +3.5, F +1.7, S 0.034, C 0.037, lowest 38%, α -0.57 0.75 0.35 0.97 -0.07 -2.38; 8.6% has left the framework
750 K: E +4.1, F +1.2, S 0.044, C 0.050, lowest 30%, α -0.66 0.60 0.19 0.92 0.05 -2.18; 14% has left the framework
900 K: E +4.8, F +0.6, S 0.054, C 0.057, lowest 24%, α -0.67 0.46 0.07 0.84 0.11 -1.96; 19% has left the framework; 1.5% rests on samples worth 7 independent ones
1050 K: E +5.5, F -0.2, S 0.063, C 0.059, lowest 19%, α -0.63 0.33 -0.02 0.76 0.13 -1.75; 24% has left the framework; 2.7% rests on samples worth 9 independent ones
1200 K: E +6.3, F -1.0, S 0.071, C 0.057, lowest 15%, α -0.57 0.23 -0.08 0.68 0.12 -1.56; 28% has left the framework; 4.2% rests on samples worth 12 independent ones
1500 K: E +7.7, F -3.0, S 0.083, C 0.050, lowest 9.3%, α -0.44 0.09 -0.15 0.54 0.06 -1.25; 33% has left the framework; 7.8% rests on samples worth 17 independent ones
1800 K: E +8.9, F -5.3, S 0.091, C 0.045, lowest 6.3%, α -0.32 0.00 -0.19 0.44 -0.02 -1.04; 36% has left the framework; 11% rests on samples worth 22 independent ones

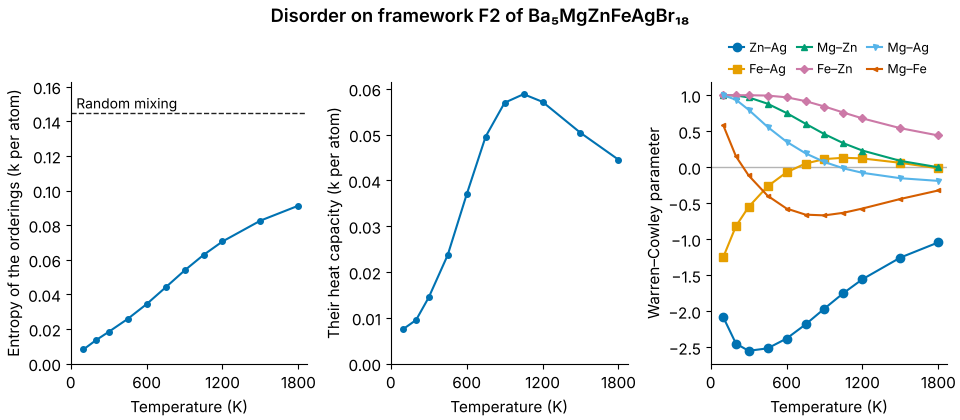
The orderings of framework F2 in equilibrium, without vibrations. Their entropy is 0.018 k per atom at 300 K and 0.054 at 900 K, against 0.145 for random mixing. A negative Warren–Cowley parameter means that unlike neighbours are commoner than by chance; up to 36% of the weight is on orderings that left the framework.

The lowest ordering of F2:
P1; a 12.522, b 13.141, c 13.308, α 90.5, β 116.3, γ 117.5
Ba 0.907 0.063 0.921
Ba 0.036 0.451 0.920
Ba 0.752 0.611 0.694
Ba 0.542 0.197 0.791
Ba 0.216 0.378 0.646
Ba 0.378 0.291 0.361
Ba 0.743 0.144 0.210
Ba 0.567 0.676 0.264
Ba 0.234 0.876 0.159
Ba 0.376 0.786 0.875
Mg 0.641 0.145 0.500
Mg 0.360 0.862 0.525
Zn 0.115 0.502 0.323
Zn 0.709 0.734 0.987
Fe 0.315 0.303 0.005
Fe 0.007 0.901 0.572
Ag 0.906 0.485 0.475
Ag 0.976 0.880 0.287
Br 0.108 0.313 0.354
Br 0.896 0.808 0.943
Br 0.199 0.860 0.642
Br 0.186 0.322 0.104
Br 0.099 0.259 0.818
Br 0.772 0.201 0.726
Br 0.788 0.478 0.896
Br 0.451 0.357 0.910
Br 0.704 0.384 0.536
Br 0.456 0.367 0.628
Br 0.876 0.440 0.269
Br 0.542 0.930 0.743
Br 0.469 0.057 0.965
Br 0.222 0.095 0.990
Br 0.405 0.084 0.510
Br 0.185 0.112 0.640
Br 0.513 0.641 0.796
Br 0.105 0.042 0.200
Br 0.107 0.724 0.899
Br 0.866 0.207 0.489
Br 0.524 0.406 0.203
Br 0.846 0.679 0.477
Br 0.126 0.777 0.336
Br 0.749 0.656 0.148
Br 0.865 0.937 0.389
Br 0.531 0.909 0.450
Br 0.723 0.922 0.047
Br 0.490 0.867 0.160
Br 0.904 0.899 0.687
Br 0.839 0.239 0.020
Br 0.494 0.571 0.449
Br 0.270 0.628 0.521
Br 0.360 0.564 0.994
Br 0.199 0.596 0.197
Br 0.508 0.139 0.282
Br 0.095 0.528 0.697
Ba has 7 to 10 Br at 3.10–3.84 Å (uncounted ones from 3.87); Mg has 6 Br at 2.56–3.03 Å; Zn has 4 Br at 2.33–2.49 Å; Fe has 5 Br at 2.39–2.58 Å; Ag has 4 Br at 2.62–2.98 Å.
Volume 31.08 Å³/atom. Energy +2.7 meV/atom.

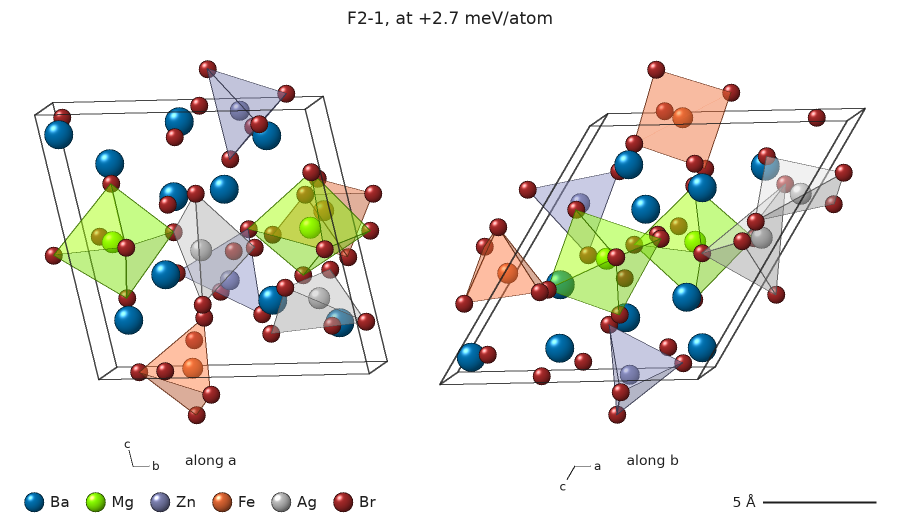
F2-1, at +2.7 meV/atom, seen along a (left) and along b (right), with its conventional cell outlined. Polyhedra are drawn round Mg, Zn, Fe and Ag, and the bonds of Ba are left out.

The special quasirandom structure of F2, relaxed:
P1; a 12.314, b 12.805, c 13.506, α 90.7, β 114.9, γ 116.5
Ba 0.084 0.075 0.929
Ba 0.962 0.088 0.549
Ba 0.244 0.290 0.372
Ba 0.483 0.214 0.832
Ba 0.743 0.318 0.610
Ba 0.626 0.634 0.701
Ba 0.245 0.784 0.898
Ba 0.438 0.722 0.333
Ba 0.729 0.857 0.105
Ba 0.629 0.153 0.229
Mg 0.681 0.974 0.683
Mg 0.647 0.487 0.121
Zn 0.880 0.666 0.479
Zn 0.969 0.418 0.053
Fe 0.121 0.522 0.496
Fe 0.088 0.822 0.135
Ag 0.341 0.496 0.853
Ag 0.364 0.055 0.456
Br 0.873 0.615 0.651
Br 0.063 0.003 0.170
Br 0.790 0.366 0.113
Br 0.826 0.883 0.665
Br 0.900 0.181 0.749
Br 0.227 0.265 0.793
Br 0.192 0.083 0.510
Br 0.536 0.075 0.669
Br 0.282 0.452 0.600
Br 0.513 0.353 0.631
Br 0.122 0.708 0.546
Br 0.448 0.265 0.064
Br 0.550 0.032 0.974
Br 0.767 0.949 0.890
Br 0.581 0.504 0.906
Br 0.810 0.396 0.863
Br 0.473 0.219 0.359
Br 0.945 0.766 0.925
Br 0.897 0.117 0.287
Br 0.121 0.500 0.812
Br 0.461 0.770 0.579
Br 0.147 0.505 0.328
Br 0.887 0.696 0.170
Br 0.243 0.838 0.328
Br 0.140 0.638 0.090
Br 0.510 0.587 0.119
Br 0.281 0.968 0.097
Br 0.508 0.861 0.161
Br 0.091 0.308 0.093
Br 0.184 0.976 0.775
Br 0.518 0.537 0.434
Br 0.742 0.481 0.332
Br 0.643 0.022 0.452
Br 0.818 0.809 0.398
Br 0.453 0.718 0.854
Br 0.919 0.332 0.483
Ba has 7 to 10 Br at 3.07–3.81 Å (uncounted ones from 3.77); Mg has 5 or 6 Br at 2.53–2.84 Å; Zn has 4 Br at 2.40–2.53 Å; Fe has 4 or 6 Br at 2.44–2.83 Å; Ag has 4 Br at 2.55–2.69 Å.
Volume 31.04 Å³/atom. Energy +27.1 meV/atom.

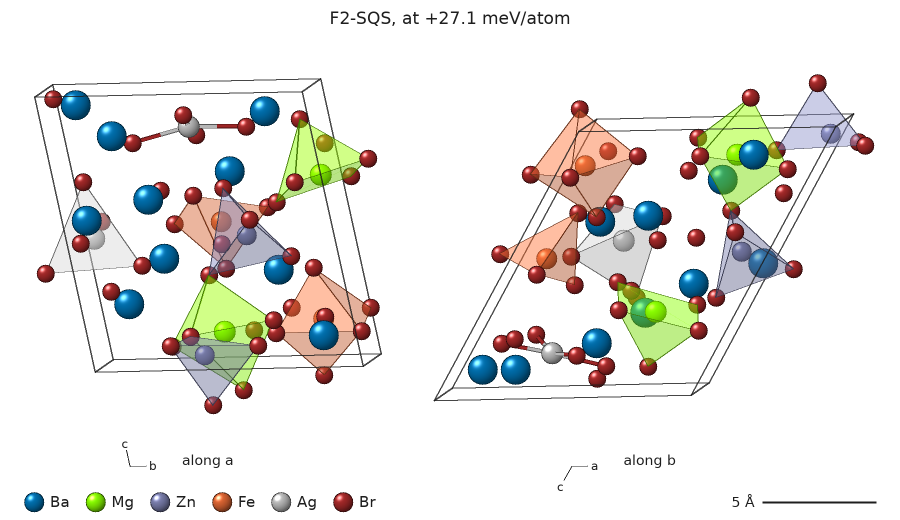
F2-SQS, at +27.1 meV/atom, seen along a (left) and along b (right), with its conventional cell outlined. Polyhedra are drawn round Mg, Zn, Fe and Ag where four to nine neighbours enclose it, and the bonds of Ba are left out.

## Framework F3

Framework F3 was taken from state S14. In its cell of 54 atoms, Mg, Fe, Zn and Ag share sites, which gives 2520 arrangements. With the shared sites taken as alike it has space group P1, and 2 symmetry operations map the cell on itself. Symmetry leaves 1272 distinct ones, and all were relaxed. In 2 the atoms left the framework as they relaxed.

The lowest ordering of F3:
P1; a 12.299, b 12.371, c 12.619, α 69.9, β 73.2, γ 68.4
Ba 0.579 0.508 0.603
Ba 0.111 0.474 0.785
Ba 0.844 0.539 0.198
Ba 0.525 0.715 0.009
Ba 0.857 0.907 0.862
Ba 0.079 0.008 0.103
Ba 0.611 0.974 0.285
Ba 0.344 0.039 0.697
Ba 0.025 0.215 0.510
Ba 0.357 0.407 0.362
Mg 0.970 0.696 0.381
Mg 0.470 0.196 0.882
Zn 0.671 0.128 0.499
Zn 0.171 0.628 0.999
Fe 0.793 0.286 0.893
Fe 0.293 0.786 0.394
Ag 0.749 0.698 0.682
Ag 0.249 0.199 0.181
Br 0.954 0.293 0.965
Br 0.533 0.691 0.758
Br 0.140 0.721 0.803
Br 0.496 0.257 0.597
Br 0.681 0.817 0.107
Br 0.762 0.675 0.405
Br 0.969 0.683 0.587
Br 0.827 0.638 0.908
Br 0.636 0.411 0.988
Br 0.549 0.563 0.266
Br 0.188 0.717 0.291
Br 0.311 0.578 0.534
Br 0.885 0.926 0.320
Br 0.844 0.038 0.585
Br 0.609 0.945 0.549
Br 0.563 0.979 0.843
Br 0.274 0.858 0.938
Br 0.848 0.416 0.700
Br 0.454 0.793 0.465
Br 0.033 0.190 0.258
Br 0.640 0.220 0.302
Br 0.996 0.757 0.097
Br 0.181 0.318 0.607
Br 0.262 0.176 0.906
Br 0.469 0.183 0.088
Br 0.326 0.138 0.408
Br 0.137 0.911 0.490
Br 0.048 0.063 0.767
Br 0.688 0.218 0.790
Br 0.810 0.079 0.034
Br 0.385 0.426 0.820
Br 0.344 0.539 0.085
Br 0.109 0.445 0.049
Br 0.062 0.478 0.343
Br 0.774 0.358 0.439
Br 0.347 0.916 0.200
Ba has 8 or 9 Br at 3.15–3.71 Å; Mg has 5 Br at 2.55–2.67 Å; Zn has 4 Br at 2.39–2.47 Å; Fe has 5 Br at 2.31–2.57 Å; Ag has 4 Br at 2.58–3.07 Å.
Volume 30.50 Å³/atom. Energy 0.0 meV/atom.

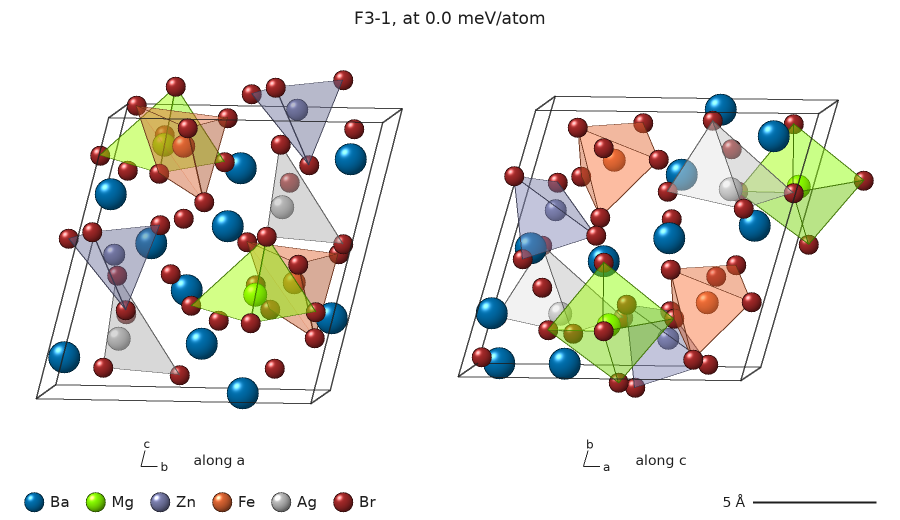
F3-1, at 0.0 meV/atom, seen along a (left) and along c (right), with its conventional cell outlined. Polyhedra are drawn round Mg, Zn, Fe and Ag, and the bonds of Ba are left out.

The special quasirandom structure of F3, relaxed:
P1; a 12.045, b 12.538, c 12.539, α 74.4, β 68.4, γ 71.8
Ba 0.512 0.588 0.567
Ba 0.465 0.777 0.131
Ba 0.489 0.174 0.848
Ba 0.728 0.031 0.506
Ba 0.917 0.865 0.856
Ba 0.997 0.103 0.075
Ba 0.964 0.289 0.603
Ba 0.988 0.652 0.316
Ba 0.211 0.511 0.011
Ba 0.415 0.370 0.340
Mg 0.147 0.494 0.670
Mg 0.782 0.393 0.300
Zn 0.632 0.712 0.792
Zn 0.628 0.003 0.178
Fe 0.696 0.368 0.956
Fe 0.202 0.878 0.473
Ag 0.284 0.898 0.801
Ag 0.202 0.172 0.245
Br 0.290 0.962 0.976
Br 0.679 0.757 0.585
Br 0.719 0.808 0.149
Br 0.273 0.603 0.489
Br 0.790 0.105 0.700
Br 0.662 0.398 0.760
Br 0.686 0.576 0.953
Br 0.639 0.874 0.863
Br 0.456 0.045 0.675
Br 0.596 0.305 0.501
Br 0.727 0.300 0.166
Br 0.582 0.555 0.289
Br 0.926 0.321 0.871
Br 0.030 0.597 0.841
Br 0.963 0.551 0.593
Br 0.988 0.852 0.571
Br 0.867 0.922 0.281
Br 0.419 0.691 0.850
Br 0.799 0.485 0.453
Br 0.191 0.255 0.024
Br 0.228 0.300 0.609
Br 0.759 0.094 0.999
Br 0.292 0.606 0.186
Br 0.180 0.893 0.283
Br 0.187 0.072 0.476
Br 0.150 0.374 0.323
Br 0.928 0.515 0.152
Br 0.072 0.776 0.034
Br 0.234 0.796 0.675
Br 0.082 0.050 0.803
Br 0.431 0.828 0.393
Br 0.540 0.088 0.348
Br 0.439 0.046 0.122
Br 0.476 0.342 0.054
Br 0.344 0.431 0.761
Br 0.931 0.192 0.339
Ba has 7 to 10 Br at 3.13–3.78 Å; Mg has 5 or 6 Br at 2.52–2.90 Å; Zn has 4 Br at 2.38–2.49 Å; Fe has 5 Br at 2.39–2.66 Å; Ag has 5 Br at 2.56–2.98 Å.
Volume 30.49 Å³/atom. Energy +22.9 meV/atom.

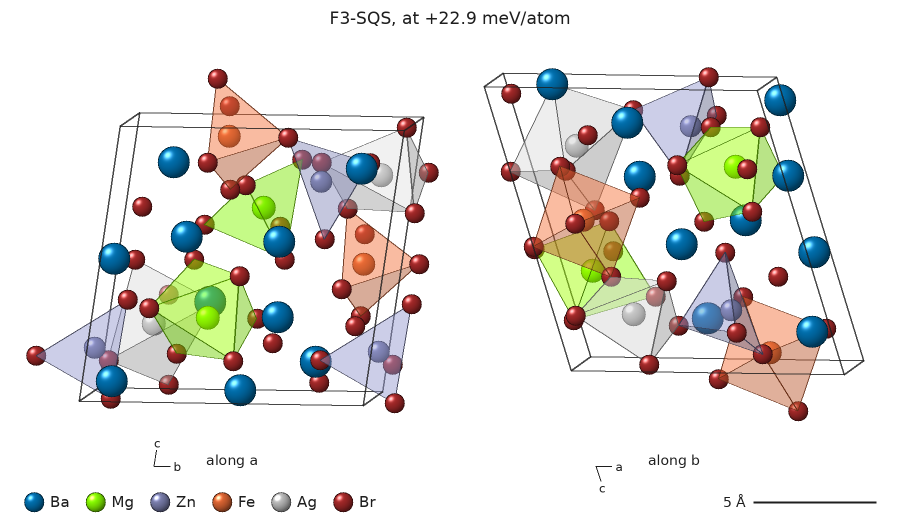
F3-SQS, at +22.9 meV/atom, seen along a (left) and along b (right), with its conventional cell outlined. Polyhedra are drawn round Mg, Zn, Fe and Ag, and the bonds of Ba are left out.

## Framework F4

Framework F4 was taken from state S2584. In its cell of 54 atoms, Mg, Fe, Zn and Ag share sites, which gives 2520 arrangements. With the shared sites taken as alike it has space group P1, and 1 symmetry operations map the cell on itself. 708 distinct ones were relaxed. A lattice cluster expansion proposed most of them, by importance sampling, but every energy is the potential's own. In 268 the atoms left the framework as they relaxed.

At 300 K, kT = 0.02585 eV. For F4, the 10 largest terms g exp(−ΔE/kT), with ΔE in eV for the cell of 54 atoms above its lowest ordering, and g the number of arrangements that an ordering stands for:
1 × exp(−0.0000/0.02585) = 1
1 × exp(−0.2630/0.02585) = 3.813e-05
1 × exp(−0.2659/0.02585) = 3.413e-05
1 × exp(−0.2918/0.02585) = 1.252e-05
1 × exp(−0.3549/0.02585) = 1.09e-06
1 × exp(−0.3613/0.02585) = 8.533e-07
1 × exp(−0.3642/0.02585) = 7.623e-07
1 × exp(−0.3678/0.02585) = 6.613e-07
1 × exp(−0.3800/0.02585) = 4.133e-07
1 × exp(−0.3880/0.02585) = 3.034e-07
The other 698 orderings add 7.639e-07.
Z = 1, so F = −kT ln Z = 0.0000 eV for the cell, or 0.00 meV/atom. The mean ΔE is 0.0000 eV, so S = ln Z + ⟨ΔE⟩/kT = 0.000 + 0.001 = 0.001 k for the cell, against ln 2520 = 7.832 k for a random arrangement.

At 900 K, kT = 0.07756 eV. For F4, the 10 largest terms g exp(−ΔE/kT), with ΔE in eV for the cell of 54 atoms above its lowest ordering, and g the number of arrangements that an ordering stands for:
1 × exp(−0.0000/0.07756) = 1
1 × exp(−0.2630/0.07756) = 0.03366
1 × exp(−0.2659/0.07756) = 0.03244
1 × exp(−0.2918/0.07756) = 0.02322
1 × exp(−0.3549/0.07756) = 0.01029
1 × exp(−0.3613/0.07756) = 0.009485
1 × exp(−0.3642/0.07756) = 0.009135
1 × exp(−0.3678/0.07756) = 0.008712
1 × exp(−0.3800/0.07756) = 0.007449
1 × exp(−0.3880/0.07756) = 0.00672
The other 698 orderings add 0.08236.
Z = 1.223, so F = −kT ln Z = -0.0156 eV for the cell, or -0.29 meV/atom. The mean ΔE is 0.0693 eV, so S = ln Z + ⟨ΔE⟩/kT = 0.202 + 0.893 = 1.095 k for the cell, against ln 2520 = 7.832 k for a random arrangement.
